# The vibrations of Li4Fe2SnBr14

The nominal charges in Li4Fe2SnBr14 are Li +1, Fe +3, Sn +4 and Br -1. These are the harmonic vibrations of its low states, in a learned interatomic potential.

## S1, at 0.0 meV/atom

Harmonic phonons, in a supercell of 42 atoms: the mean frequency is 4.28 THz and the highest 9.22 THz.
At Γ, in THz: 0.00 0.00 0.00 1.19 1.21 1.37 1.77 1.82 2.05 2.05 2.12 2.25 2.26 2.34 2.36 2.37 2.53 2.60 2.67 2.73 2.83 2.90 3.04 3.13 3.23 3.30 3.34 3.45 3.53 3.57 3.62 3.66 3.70 3.71 3.78 3.92 3.95 4.40 4.55 4.98 5.03 5.19 5.21 5.52 5.71 5.94 6.00 6.05 6.15 6.18 6.48 6.49 7.15 7.26 7.34 7.89 7.98 8.07 8.12 8.60 8.62 8.85 8.97
This small supercell only interpolates most wave vectors, so imaginary modes in it are weak evidence of instability. They came out at q = (0, 0.5, 0.5), 0.92i THz; q = (0, 0.333, 0.333), 0.78i THz; q = (0, 0.333, -0.333), 0.50i THz; q = (0, 0.5, 0), 0.44i THz.
On the mesh, 0.4% of the modes came out below 0.3i THz. Imaginary modes count as real in what follows.
The zero-point energy is 26.6 meV/atom. The vibrational free energy is -40.4 meV/atom at 300 K and -381.9 at 900 K, with entropies of 4.71 and 7.94 k per atom.

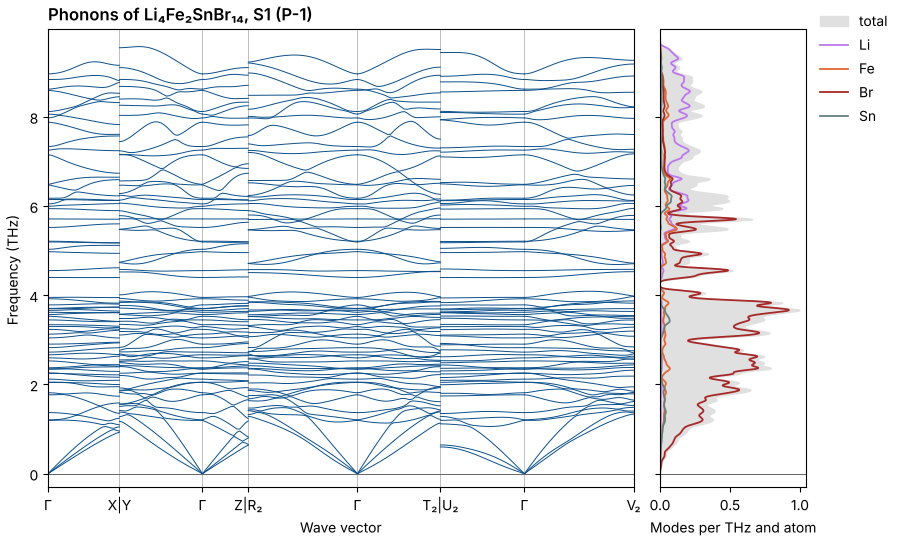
The phonon dispersion of S1, the lowest state, and its density of states by element, from finite displacements in a supercell of 672 atoms in the learned potential, with no splitting of longitudinal and transverse optical modes at Γ. No branch is imaginary. The search's smaller supercell had given 0.92i THz at q = (0, 0.5, 0.5), which this one doesn't bear out. The top tenth of the frequency range, which ends near 9.6 THz, is 79% Li by kinetic energy, and the lowest 15% of the modes are 82% Br.

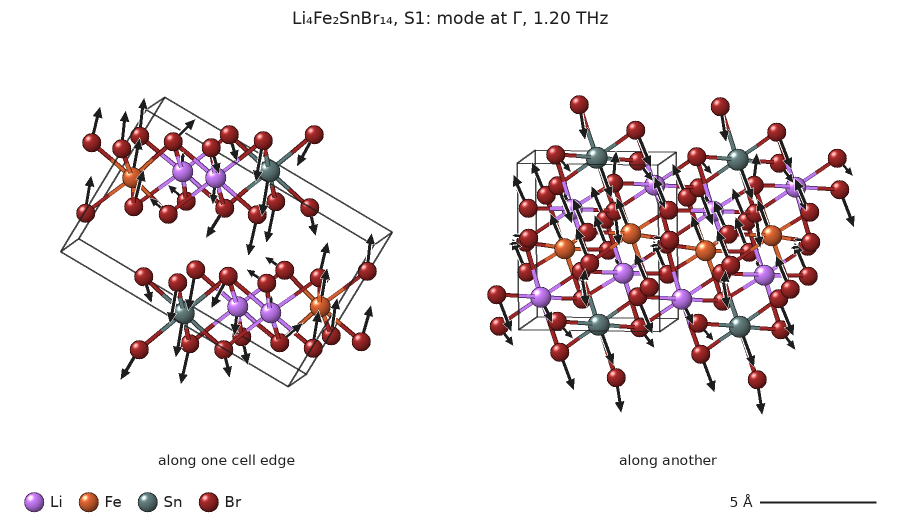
The lowest optical mode at Γ, in S1: 1.20 THz (40 cm⁻¹). By kinetic energy it is 75% Br and 14% Sn. The arrows give the atoms' displacements, much enlarged and seen along two edges of the cell. Those under 15% of the largest are left out.

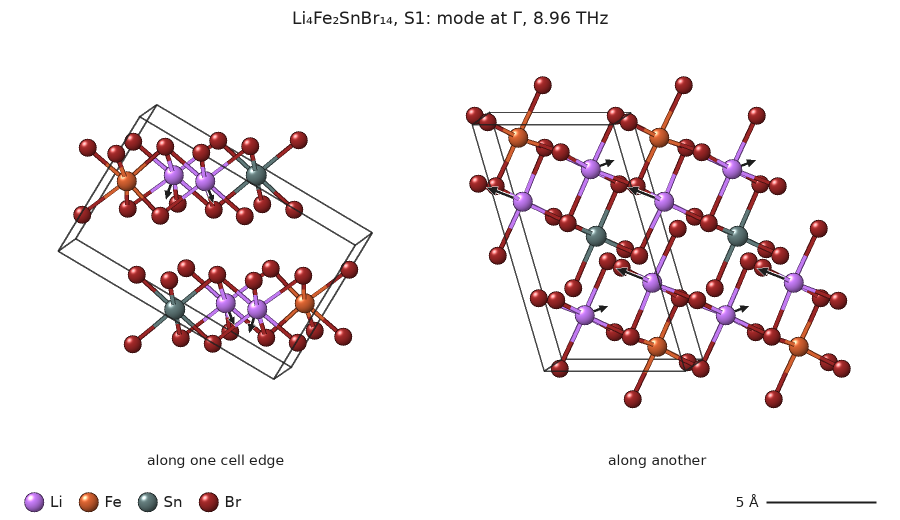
The highest mode at Γ, in S1: 8.96 THz (299 cm⁻¹). By kinetic energy it is 80% Li and 11% Sn. The arrows give the atoms' displacements, much enlarged and seen along two edges of the cell. Those under 15% of the largest are left out.

## S6, at +0.4 meV/atom

Harmonic phonons, in a supercell of 84 atoms: the mean frequency is 4.29 THz and the highest 9.43 THz.
At the few wave vectors tested for instability, no mode lies below 0.3i THz.
The zero-point energy is 26.6 meV/atom. The vibrational free energy is -40.1 meV/atom at 300 K and -381.2 at 900 K, with entropies of 4.70 and 7.93 k per atom.

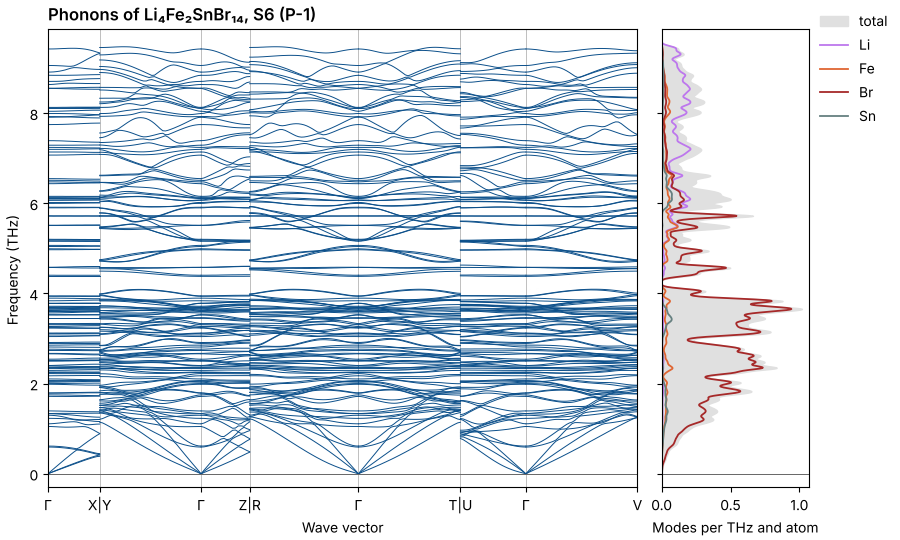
The phonon dispersion of S6, at +0.4 meV/atom, and its density of states by element, from finite displacements in a supercell of 672 atoms in the learned potential, with no splitting of longitudinal and transverse optical modes at Γ. No branch is imaginary. The top tenth of the frequency range, which ends near 9.5 THz, is 78% Li by kinetic energy, and the lowest 15% of the modes are 83% Br.

## S18, at +0.7 meV/atom

Harmonic phonons, in a supercell of 63 atoms: the mean frequency is 4.28 THz and the highest 9.36 THz.
At Γ, in THz: 0.00 0.00 0.00 1.04 1.08 1.29 1.70 1.80 1.92 1.96 2.08 2.25 2.25 2.33 2.34 2.40 2.51 2.51 2.60 2.76 2.80 2.88 3.08 3.15 3.21 3.26 3.33 3.47 3.54 3.58 3.60 3.66 3.71 3.75 3.79 3.91 3.93 4.30 4.59 5.04 5.10 5.13 5.19 5.47 5.74 5.93 6.00 6.01 6.07 6.12 6.51 6.57 7.07 7.16 7.23 7.75 8.03 8.16 8.21 8.57 8.66 8.86 9.36
This small supercell only interpolates most wave vectors, so imaginary modes in it are weak evidence of instability. They came out at q = (0, 0.5, 0), 0.90i THz; q = (0, 0.333, 0), 0.76i THz; q = (0, 0.333, -0.333), 0.47i THz; q = (0, 0.333, 0.333), 0.46i THz.
On the mesh, 0.1% of the modes came out below 0.3i THz. Imaginary modes count as real in what follows.
The zero-point energy is 26.5 meV/atom. The vibrational free energy is -40.6 meV/atom at 300 K and -382.6 at 900 K, with entropies of 4.72 and 7.95 k per atom.

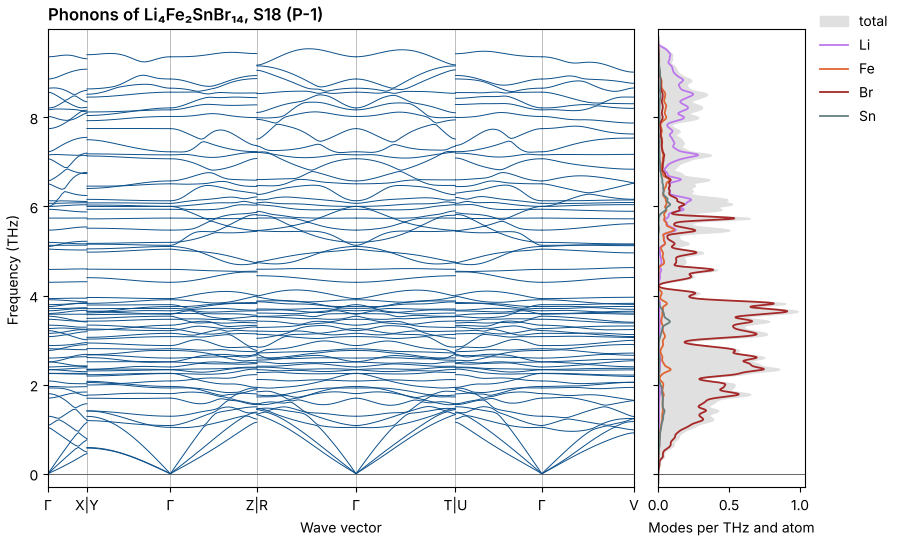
The phonon dispersion of S18, at +0.7 meV/atom, and its density of states by element, from finite displacements in a supercell of 672 atoms in the learned potential, with no splitting of longitudinal and transverse optical modes at Γ. No branch is imaginary. The search's smaller supercell had given 0.90i THz at q = (0, 0.5, 0), which this one doesn't bear out. The top tenth of the frequency range, which ends near 9.6 THz, is 79% Li by kinetic energy, and the lowest 15% of the modes are 83% Br.
